# Thermal expansion and heat capacity: Se4Si3Cl4, polymorph S1

The nominal charges in Se4Si3Cl4 are Se +4, Si -4 and Cl -1.

The phonons here are calculated in the learned interatomic potential that was used for the structure search.

A harmonic crystal doesn't expand. A real one does because its frequencies change with strain, so that straining it can lower the phonons' free energy at the cost of some elastic energy. Two routes are taken. The first expands to first order about the static structure, which gives every direction. The second finds the least of the free energy over several volumes, which also gives the bulk modulus against temperature, but it keeps the static shape of the cell at each volume. Neither includes the change of frequency that the phonons' own amplitudes bring.

## Polymorph S1

The structure (P1, 22 atoms) was taken from DFT and relaxed again in the learned potential, since phonons need a structure at rest in the forces that are used. Its volume went from 27.718 to 27.190 Å³ per atom, a change of −1.9%, and the furthest that an atom moved within the cell was 0.055 Å. The conventional cell is then a = 6.184, b = 7.870 and c = 12.418 Å, with α = 98.0°, β = 91.7° and γ = 90.0°.

The force constants come from moving each of the 22 atoms of the primitive cell by ±0.02 Å along three axes, in a supercell of 1606 atoms. On a mesh of 12×10×6 wave vectors, which avoids Γ, the frequencies reach 19.54 THz and average 6.91 THz. The lowest is 0.13 THz, so none is imaginary.

The mesh's modes are spread as follows, per atom of the crystal. Each mode is divided among the elements by their shares of its kinetic energy.

| Frequency (THz) | All | Si | Cl | Se |
| --- | --- | --- | --- | --- |
| 0.00 to 0.65 | 0.0283 | 0.0043 | 0.0096 | 0.0145 |
| 0.65 to 1.30 | 0.2197 | 0.0284 | 0.1258 | 0.0655 |
| 1.30 to 1.95 | 0.5136 | 0.0370 | 0.3303 | 0.1464 |
| 1.95 to 2.61 | 0.1953 | 0.0147 | 0.0327 | 0.1479 |
| 2.61 to 3.26 | 0.1370 | 0.0113 | 0.0006 | 0.1252 |
| 3.26 to 3.91 | 0.1240 | 0.0146 | 0.0003 | 0.1091 |
| 3.91 to 4.56 | 0.1944 | 0.0167 | 0.0730 | 0.1047 |
| 4.56 to 5.21 | 0.1854 | 0.0092 | 0.1086 | 0.0675 |
| 5.21 to 5.86 | 0.0386 | 0.0044 | 0.0001 | 0.0342 |
| 5.86 to 6.51 | 0.0775 | 0.0069 | 0.0309 | 0.0397 |
| 6.51 to 7.17 | 0.2861 | 0.0398 | 0.1957 | 0.0506 |
| 7.17 to 7.82 | 0.0909 | 0.0008 | 0.0001 | 0.0900 |
| 10.42 to 11.07 | 0.0333 | 0.0265 | 0.0000 | 0.0069 |
| 11.07 to 11.73 | 0.0631 | 0.0515 | 0.0000 | 0.0117 |
| 11.73 to 12.38 | 0.0883 | 0.0698 | 0.0000 | 0.0185 |
| 12.38 to 13.03 | 0.1428 | 0.0423 | 0.0910 | 0.0096 |
| 13.03 to 13.68 | 0.0760 | 0.0636 | 0.0001 | 0.0123 |
| 13.68 to 14.33 | 0.0808 | 0.0672 | 0.0000 | 0.0135 |
| 14.33 to 14.98 | 0.0687 | 0.0571 | 0.0000 | 0.0115 |
| 14.98 to 15.63 | 0.0833 | 0.0717 | 0.0001 | 0.0116 |
| 17.59 to 18.24 | 0.0573 | 0.0375 | 0.0198 | 0.0000 |
| 18.24 to 18.89 | 0.1801 | 0.1193 | 0.0607 | 0.0000 |
| 18.89 to 19.54 | 0.0354 | 0.0237 | 0.0116 | 0.0000 |

### Heat capacity and entropy

With x = hν/kT, a mode adds k·x²eˣ/(eˣ − 1)² to the heat capacity, k[x/(eˣ − 1) − ln(1 − e⁻ˣ)] to the entropy, and hν/2 + kT ln(1 − e⁻ˣ) to the free energy. These are averaged over the mesh, and given per atom. The mean square frequency is 79.75 THz², which corresponds to a Debye temperature of (h/k)·√(5⟨ν²⟩/3) = 553 K.

| T (K) | Free energy (meV) | Energy (meV) | Entropy (k) | Cv (k) | Cv (J/(g K)) |
| --- | --- | --- | --- | --- | --- |
| 0 | 42.89 | 42.89 | 0.0000 | 0.0000 | 0.0000 |
| 30 | 42.59 | 43.53 | 0.3651 | 0.6396 | 0.1079 |
| 40 | 42.18 | 44.18 | 0.5803 | 0.8597 | 0.1451 |
| 50 | 41.59 | 45.01 | 0.7925 | 1.0444 | 0.1763 |
| 75 | 39.34 | 47.66 | 1.2878 | 1.4018 | 0.2366 |
| 100 | 36.08 | 50.98 | 1.7285 | 1.6628 | 0.2806 |
| 125 | 31.93 | 54.79 | 2.1225 | 1.8692 | 0.3155 |
| 150 | 26.96 | 59.01 | 2.4789 | 2.0395 | 0.3442 |
| 200 | 14.90 | 68.39 | 3.1035 | 2.2997 | 0.3881 |
| 250 | 0.35 | 78.71 | 3.6372 | 2.4790 | 0.4184 |
| 300 | −16.34 | 89.67 | 4.1008 | 2.6030 | 0.4393 |
| 350 | −34.91 | 101.09 | 4.5090 | 2.6901 | 0.4540 |
| 400 | −55.13 | 112.82 | 4.8725 | 2.7527 | 0.4645 |
| 450 | −76.84 | 124.78 | 5.1995 | 2.7987 | 0.4723 |
| 500 | −99.90 | 136.92 | 5.4963 | 2.8334 | 0.4782 |
| 600 | −149.57 | 161.56 | 6.0174 | 2.8809 | 0.4862 |
| 700 | −203.39 | 186.52 | 6.4639 | 2.9109 | 0.4913 |
| 800 | −260.81 | 211.70 | 6.8540 | 2.9310 | 0.4946 |
| 900 | −321.39 | 237.02 | 7.2001 | 2.9450 | 0.4970 |
| 1000 | −384.80 | 262.44 | 7.5109 | 2.9552 | 0.4987 |

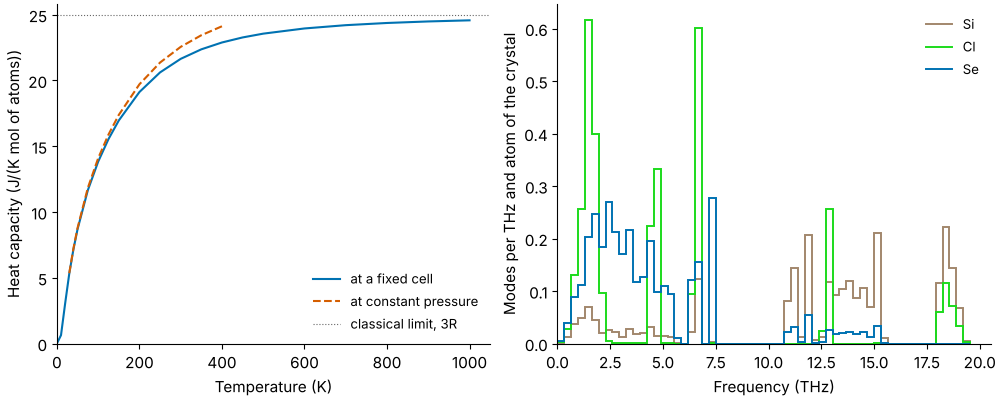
The lattice's heat capacity in S1 (left), and the density of the phonons from which it comes, divided among the elements by their shares of each mode's kinetic energy (right). The curve at constant pressure ends before the strain from warming passes 1.7% in the mean or 3% in one direction.

### Stiffness

The cell was strained by ±0.6% in each of the six Voigt directions, with shears as engineering strains, and its atoms were relaxed each time. x, y and z are the Cartesian axes in which the conventional cell's unit vectors are a = (−1.000, 0.000, 0.000), b = (−0.001, −1.000, 0.000), c = (0.029, 0.139, 0.990). Stresses are in GPa, and positive in tension.

| Strain | xx | yy | zz | yz | xz | xy | Energy (meV/atom) | Largest shift (Å) |
| --- | --- | --- | --- | --- | --- | --- | --- | --- |
| +xx | 0.252 | 0.068 | 0.015 | −0.002 | −0.011 | 0.001 | 0.130 | 0.017 |
| −xx | −0.267 | −0.074 | −0.017 | 0.003 | 0.012 | −0.001 | 0.135 | 0.017 |
| +yy | 0.069 | 0.095 | 0.033 | −0.003 | 0.007 | 0.004 | 0.049 | 0.011 |
| −yy | −0.072 | −0.102 | −0.035 | 0.003 | −0.007 | −0.004 | 0.051 | 0.011 |
| +zz | 0.015 | 0.033 | 0.101 | 0.009 | −0.001 | −0.003 | 0.052 | 0.019 |
| −zz | −0.017 | −0.035 | −0.111 | −0.010 | 0.002 | 0.004 | 0.056 | 0.019 |
| +yz | −0.002 | −0.004 | 0.008 | 0.032 | 0.004 | 0.004 | 0.017 | 0.009 |
| −yz | 0.002 | 0.003 | −0.011 | −0.032 | −0.004 | −0.005 | 0.016 | 0.009 |
| +xz | −0.012 | 0.007 | −0.002 | 0.004 | 0.018 | 0.000 | 0.009 | 0.009 |
| −xz | 0.012 | −0.007 | 0.000 | −0.004 | −0.016 | 0.000 | 0.009 | 0.010 |
| +xy | −0.001 | 0.003 | −0.003 | 0.005 | 0.000 | 0.094 | 0.048 | 0.007 |
| −xy | −0.002 | −0.005 | 0.003 | −0.004 | 0.000 | −0.094 | 0.048 | 0.007 |

Each column of the stiffness is the difference between two such stresses over 0.012. So C₁₁ = (0.252 − (−0.267))/0.012 = 43.3 GPa. Making the matrix symmetric and giving it the relaxed structure's symmetry changes no entry by more than 0.1 GPa.

| C (GPa) | xx | yy | zz | yz | xz | xy |
| --- | --- | --- | --- | --- | --- | --- |
| xx | 43.3 | 11.8 | 2.7 | −0.4 | −1.9 | 0.1 |
| yy | 11.8 | 16.4 | 5.7 | −0.5 | 1.2 | 0.7 |
| zz | 2.7 | 5.7 | 17.6 | 1.6 | −0.2 | −0.5 |
| yz | −0.4 | −0.5 | 1.6 | 5.3 | 0.7 | 0.7 |
| xz | −1.9 | 1.2 | −0.2 | 0.7 | 2.8 | −0.1 |
| xy | 0.1 | 0.7 | −0.5 | 0.7 | −0.1 | 15.7 |

Its least eigenvalue is 2.2 GPa, so it resists every strain. Its inverse is the compliance S, and one over the sum of S's upper left nine entries is the static bulk modulus under even pressure, 10.9 GPa.

### Grüneisen parameters

The force constants were calculated again in each of the twelve strained cells. A mode with eigenvector e and angular frequency ω then has γᵢ = −⟨e|∂D/∂εᵢ|e⟩/(2ω²) = −∂ln ω/∂εᵢ, where D is the dynamical matrix, and its volume parameter is the mean of γ along x, y and z. The optical modes at Γ are these. Modes within 0.005 THz share their mean. No separate long-range electric term is added to the phonons, so the splitting of longitudinal from transverse optical modes is missing at Γ and rough near it.

| Mode | THz | Mostly | γ xx | γ yy | γ zz | γ volume |
| --- | --- | --- | --- | --- | --- | --- |
| 4 | 0.57 | Cl 58% | 2.86 | 0.88 | 7.57 | 3.77 |
| 5 | 0.83 | Cl 58% | 0.33 | 4.17 | 6.50 | 3.67 |
| 6 | 1.32 | Cl 86% | 3.55 | 2.97 | 3.19 | 3.24 |
| 7 | 1.36 | Cl 65% | 3.93 | 3.66 | 1.97 | 3.19 |
| 8 | 1.42 | Cl 66% | 0.51 | 3.25 | 4.61 | 2.79 |
| 9 | 1.46 | Cl 67% | 4.15 | 1.83 | 2.34 | 2.77 |
| 10 | 1.51 | Cl 74% | 2.06 | 3.61 | 5.87 | 3.85 |
| 11 | 1.63 | Cl 82% | 1.84 | 4.14 | 3.42 | 3.13 |
| 12 | 1.63 | Cl 76% | 1.84 | 4.14 | 3.42 | 3.13 |
| 13 | 1.70 | Cl 96% | 3.66 | 4.62 | 2.42 | 3.56 |
| 14 | 1.71 | Se 48% | 1.87 | 2.14 | 3.08 | 2.36 |
| 15 | 1.75 | Cl 97% | 3.66 | 2.21 | 4.01 | 3.29 |
| 16 | 1.80 | Cl 54% | 1.15 | 2.18 | 4.31 | 2.54 |
| 17 | 1.88 | Cl 87% | 2.68 | 1.46 | 4.97 | 3.04 |
| 18 | 2.15 | Se 95% | 2.02 | 0.87 | 0.54 | 1.14 |
| 19 | 2.16 | Se 96% | 1.60 | 1.08 | 0.80 | 1.16 |
| 20 | 2.26 | Se 92% | 2.78 | 0.68 | 0.21 | 1.22 |
| 21 | 2.43 | Se 80% | 0.03 | 0.42 | 0.68 | 0.38 |
| 22 | 2.71 | Se 91% | 1.96 | 0.84 | 0.23 | 1.01 |
| 23 | 2.91 | Se 83% | 1.86 | 0.65 | 0.44 | 0.98 |
| 24 | 3.05 | Se 96% | 0.58 | 0.81 | 0.11 | 0.50 |
| 25 | 3.27 | Se 89% | 0.24 | 0.38 | 0.35 | 0.32 |
| 26 | 3.27 | Se 92% | 0.24 | 0.38 | 0.35 | 0.32 |
| 27 | 3.78 | Se 87% | 0.46 | 0.20 | 0.18 | 0.28 |
| 28 | 4.07 | Se 88% | 0.47 | 0.06 | 0.16 | 0.23 |
| 29 | 4.44 | Se 80% | 0.04 | 0.22 | 0.07 | 0.11 |
| 30 | 4.47 | Cl 99% | 0.13 | 0.18 | 0.22 | 0.18 |
| 31 | 4.58 | Cl 94% | 0.47 | 0.09 | 0.60 | 0.39 |
| 32 | 4.60 | Cl 99% | 0.25 | 0.52 | 0.41 | 0.40 |
| 33 | 4.70 | Cl 100% | 0.41 | 0.63 | 0.57 | 0.54 |
| 34 | 4.81 | Se 87% | −0.10 | −0.06 | 0.08 | −0.03 |
| 35 | 5.16 | Se 88% | 0.51 | 0.16 | 0.10 | 0.25 |
| 36 | 5.60 | Se 88% | 0.36 | 0.02 | 0.06 | 0.15 |
| 37 | 6.27 | Se 98% | 0.49 | 0.32 | 0.13 | 0.32 |
| 38 | 6.47 | Cl 81% | −0.03 | 0.02 | −0.03 | −0.01 |
| 39 | 6.57 | Cl 83% | 0.21 | 0.01 | 0.18 | 0.14 |
| 40 | 6.60 | Cl 81% | 0.18 | 0.04 | −0.01 | 0.07 |
| 41 | 6.65 | Cl 83% | 0.09 | 0.03 | 0.12 | 0.08 |
| 42 | 6.66 | Cl 84% | 0.02 | 0.16 | 0.09 | 0.09 |
| 43 | 6.68 | Cl 83% | 0.09 | 0.15 | 0.10 | 0.11 |
| 44 | 6.78 | Se 98% | 0.29 | 0.11 | 0.11 | 0.17 |
| 45 | 7.26 | Se 99% | 0.36 | 0.21 | 0.11 | 0.23 |
| 46 | 7.40 | Se 99% | 0.26 | 0.08 | 0.10 | 0.15 |
| 47 | 10.89 | Si 78% | 0.13 | 0.29 | 0.04 | 0.15 |
| 48 | 11.27 | Si 83% | 0.08 | 0.20 | 0.08 | 0.12 |
| 49 | 11.63 | Si 76% | 0.59 | 0.28 | 0.07 | 0.31 |
| 50 | 11.79 | Si 80% | 0.65 | 0.16 | 0.10 | 0.30 |
| 51 | 12.08 | Si 82% | 0.79 | 0.10 | −0.01 | 0.29 |
| 52 | 12.71 | Cl 100% | 0.06 | 0.03 | 0.07 | 0.05 |
| 53 | 12.72 | Cl 100% | 0.07 | 0.05 | 0.06 | 0.06 |
| 54 | 13.30 | Si 86% | 0.18 | 0.39 | 0.06 | 0.21 |
| 55 | 13.55 | Si 87% | 0.67 | 0.35 | 0.11 | 0.38 |
| 56 | 13.63 | Si 83% | 0.50 | 0.04 | −0.01 | 0.18 |
| 57 | 14.35 | Si 79% | 0.26 | 0.07 | 0.08 | 0.14 |
| 58 | 14.53 | Si 86% | 0.36 | −0.03 | 0.07 | 0.13 |
| 59 | 14.97 | Si 88% | 0.47 | 0.00 | 0.00 | 0.16 |
| 60 | 15.13 | Si 81% | 0.24 | 0.07 | 0.01 | 0.11 |
| 61 | 18.17 | Si 65% | 0.03 | 0.00 | 0.00 | 0.01 |
| 62 | 18.19 | Si 65% | 0.04 | −0.02 | 0.01 | 0.01 |
| 63 | 18.22 | Si 66% | −0.06 | 0.04 | 0.05 | 0.01 |
| 64 | 18.32 | Si 66% | −0.02 | 0.03 | 0.02 | 0.01 |
| 65 | 18.57 | Si 66% | 0.03 | −0.03 | 0.06 | 0.02 |
| 66 | 18.91 | Si 67% | 0.06 | 0.08 | −0.03 | 0.04 |

Over the whole mesh, with the branches numbered by frequency at each wave vector:

| Branch | Range (THz) | Mean γ | Its standard deviation | Heat capacity at 300 K (k) | Mostly |
| --- | --- | --- | --- | --- | --- |
| 1 | 0.13 to 1.01 | 2.51 | 0.62 | 0.999 | Cl 47% |
| 2 | 0.18 to 1.14 | 2.72 | 0.55 | 0.998 | Cl 49% |
| 3 | 0.31 to 1.22 | 2.91 | 0.61 | 0.998 | Cl 51% |
| 4 | 0.54 to 1.29 | 3.08 | 0.52 | 0.997 | Cl 59% |
| 5 | 0.75 to 1.33 | 3.12 | 0.49 | 0.997 | Cl 62% |
| 6 | 1.15 to 1.40 | 3.19 | 0.43 | 0.996 | Cl 68% |
| 7 | 1.20 to 1.43 | 3.14 | 0.41 | 0.996 | Cl 67% |
| 8 | 1.33 to 1.51 | 3.12 | 0.39 | 0.996 | Cl 68% |
| 9 | 1.39 to 1.55 | 3.03 | 0.37 | 0.995 | Cl 68% |
| 10 | 1.46 to 1.58 | 3.03 | 0.39 | 0.995 | Cl 70% |
| 11 | 1.49 to 1.65 | 2.98 | 0.30 | 0.995 | Cl 71% |
| 12 | 1.54 to 1.72 | 2.97 | 0.37 | 0.994 | Cl 67% |
| 13 | 1.58 to 1.77 | 2.89 | 0.40 | 0.994 | Cl 64% |
| 14 | 1.60 to 1.81 | 2.93 | 0.38 | 0.994 | Cl 68% |
| 15 | 1.65 to 1.88 | 2.60 | 0.34 | 0.993 | Cl 57% |
| 16 | 1.71 to 1.97 | 2.30 | 0.57 | 0.993 | Se 48% |
| 17 | 1.84 to 2.07 | 2.35 | 0.68 | 0.992 | Cl 50% |
| 18 | 1.92 to 2.14 | 2.55 | 0.73 | 0.991 | Cl 58% |
| 19 | 2.01 to 2.42 | 1.14 | 0.30 | 0.990 | Se 89% |
| 20 | 2.14 to 2.47 | 0.90 | 0.26 | 0.988 | Se 90% |
| 21 | 2.36 to 2.84 | 0.77 | 0.19 | 0.987 | Se 88% |
| 22 | 2.51 to 2.88 | 0.70 | 0.25 | 0.985 | Se 91% |
| 23 | 2.78 to 3.04 | 0.57 | 0.15 | 0.982 | Se 91% |
| 24 | 2.93 to 3.18 | 0.61 | 0.10 | 0.981 | Se 93% |
| 25 | 3.20 to 3.65 | 0.32 | 0.11 | 0.976 | Se 89% |
| 26 | 3.26 to 3.72 | 0.31 | 0.06 | 0.975 | Se 89% |
| 27 | 3.63 to 4.18 | 0.22 | 0.05 | 0.969 | Se 86% |
| 28 | 3.83 to 4.28 | 0.22 | 0.07 | 0.965 | Se 86% |
| 29 | 4.27 to 4.44 | 0.10 | 0.02 | 0.960 | Se 83% |
| 30 | 4.34 to 4.52 | 0.17 | 0.06 | 0.959 | Cl 62% |
| 31 | 4.44 to 4.58 | 0.28 | 0.06 | 0.957 | Cl 90% |
| 32 | 4.49 to 4.67 | 0.33 | 0.10 | 0.956 | Cl 79% |
| 33 | 4.59 to 4.73 | 0.43 | 0.07 | 0.955 | Cl 87% |
| 34 | 4.62 to 4.80 | 0.40 | 0.17 | 0.954 | Cl 75% |
| 35 | 4.75 to 5.37 | 0.21 | 0.05 | 0.947 | Se 87% |
| 36 | 4.94 to 5.59 | 0.23 | 0.05 | 0.943 | Se 88% |
| 37 | 6.27 to 6.52 | 0.24 | 0.07 | 0.916 | Se 86% |
| 38 | 6.47 to 6.53 | 0.05 | 0.07 | 0.914 | Cl 70% |
| 39 | 6.51 to 6.59 | 0.08 | 0.05 | 0.913 | Cl 72% |
| 40 | 6.54 to 6.62 | 0.12 | 0.05 | 0.912 | Cl 61% |
| 41 | 6.59 to 6.66 | 0.10 | 0.03 | 0.912 | Cl 73% |
| 42 | 6.60 to 6.69 | 0.11 | 0.04 | 0.911 | Cl 66% |
| 43 | 6.67 to 6.72 | 0.11 | 0.02 | 0.910 | Cl 78% |
| 44 | 6.70 to 6.78 | 0.13 | 0.03 | 0.909 | Cl 67% |
| 45 | 7.26 to 7.34 | 0.19 | 0.02 | 0.894 | Se 99% |
| 46 | 7.34 to 7.40 | 0.16 | 0.01 | 0.892 | Se 99% |
| 47 | 10.90 to 11.13 | 0.14 | 0.02 | 0.777 | Si 80% |
| 48 | 11.06 to 11.26 | 0.12 | 0.01 | 0.771 | Si 82% |
| 49 | 11.67 to 11.83 | 0.31 | 0.01 | 0.751 | Si 78% |
| 50 | 11.77 to 12.03 | 0.30 | 0.01 | 0.747 | Si 79% |
| 51 | 12.15 to 12.71 | 0.09 | 0.08 | 0.718 | Cl 82% |
| 52 | 12.70 to 12.72 | 0.06 | 0.01 | 0.716 | Cl 99% |
| 53 | 12.71 to 12.98 | 0.23 | 0.09 | 0.712 | Si 66% |
| 54 | 12.95 to 13.36 | 0.25 | 0.04 | 0.701 | Si 83% |
| 55 | 13.39 to 13.96 | 0.19 | 0.08 | 0.684 | Si 84% |
| 56 | 13.61 to 14.08 | 0.18 | 0.04 | 0.675 | Si 84% |
| 57 | 14.20 to 14.73 | 0.14 | 0.02 | 0.657 | Si 82% |
| 58 | 14.27 to 14.84 | 0.16 | 0.02 | 0.648 | Si 83% |
| 59 | 14.85 to 15.28 | 0.18 | 0.02 | 0.630 | Si 87% |
| 60 | 15.09 to 15.33 | 0.17 | 0.03 | 0.624 | Si 86% |
| 61 | 18.12 to 18.31 | 0.01 | 0.01 | 0.516 | Si 66% |
| 62 | 18.16 to 18.35 | 0.01 | 0.01 | 0.514 | Si 66% |
| 63 | 18.23 to 18.51 | 0.02 | 0.01 | 0.510 | Si 66% |
| 64 | 18.35 to 18.68 | 0.02 | 0.00 | 0.504 | Si 66% |
| 65 | 18.56 to 18.87 | 0.03 | 0.00 | 0.497 | Si 67% |
| 66 | 18.83 to 19.54 | 0.04 | 0.01 | 0.488 | Si 67% |

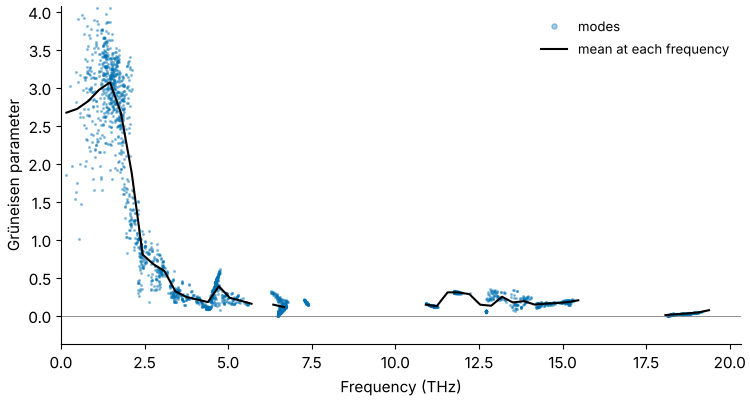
The volume Grüneisen parameters of 2,500 modes of S1 picked at random from the mesh, of which 0 lie outside the plot. A positive one softens as the crystal swells. Modes with a negative one hold 0.4% of the heat capacity at 300 K.

### Expansion to first order

Warming at a fixed cell builds up a thermal pressure, positive in compression, whose slope with temperature is Σ c·γᵢ/V over the modes, where c is a mode's heat capacity. Letting the cell yield turns that into α = S·Σ c·γ/V. At 300 K, Cv = 2.6030 k per atom and V = 27.190 Å³ per atom, so Cv/V = 1.3217 MPa/K.

| Direction | γ, weighted by heat capacity | Thermal pressure's slope (MPa/K) | α (10⁻⁶/K) |
| --- | --- | --- | --- |
| xx | 1.119 | 1.479 | 16.05 |
| yy | 1.051 | 1.389 | 50.78 |
| zz | 1.072 | 1.416 | 63.50 |
| yz | −0.041 | −0.054 | −22.31 |
| xz | −0.012 | −0.015 | −4.81 |
| xy | −0.015 | −0.020 | −0.28 |

The first three add up to a volume coefficient of 130.3×10⁻⁶/K, and the shears are engineering strains. The tensor's principal values are 15.9, 44.4, 70.1×10⁻⁶/K. Zero-point motion alone swells the static cell by 0.65% in volume. The heat capacity at constant pressure adds T·V·α·C·α, which is 0.1096 k per atom at 300 K.

| T (K) | γ = αBV/Cv | α along a (10⁻⁶/K) | along b | along c | α volume | Volume over the static one (%) | Cp (J/(K mol of atoms)) |
| --- | --- | --- | --- | --- | --- | --- | --- |
| 30 | 2.552 | 6.37 | 32.70 | 35.18 | 76.23 | 0.750 | 5.349 |
| 40 | 2.305 | 8.49 | 38.54 | 43.03 | 92.58 | 0.835 | 7.210 |
| 50 | 2.100 | 9.91 | 41.94 | 47.75 | 102.45 | 0.933 | 8.777 |
| 75 | 1.754 | 11.93 | 46.10 | 53.62 | 114.87 | 1.207 | 11.833 |
| 100 | 1.551 | 13.04 | 47.93 | 56.18 | 120.51 | 1.502 | 14.085 |
| 125 | 1.417 | 13.79 | 48.94 | 57.53 | 123.69 | 1.807 | 15.883 |
| 150 | 1.320 | 14.36 | 49.56 | 58.34 | 125.72 | 2.119 | 17.382 |
| 200 | 1.193 | 15.17 | 50.24 | 59.24 | 128.15 | 2.755 | 19.708 |
| 250 | 1.118 | 15.70 | 50.59 | 59.72 | 129.50 | 3.399 | 21.362 |
| 300 | 1.072 | 16.04 | 50.78 | 60.00 | 130.32 | 4.049 | 22.554 |
| 350 | 1.041 | 16.28 | 50.90 | 60.17 | 130.86 | 4.702 | 23.438 |
| 400 | 1.021 | 16.45 | 50.98 | 60.30 | 131.22 | 5.357 | 24.119 |

Under 30 K the mesh is too coarse for the few modes that count. By 450 K the strain from warming has passed 1.7% in the mean or 3% in one direction, and a theory of first order gives no value.

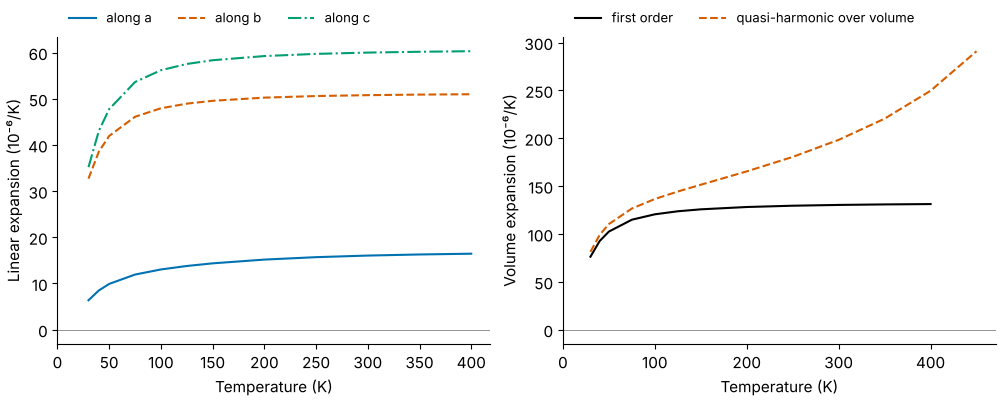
The coefficients of thermal expansion of S1, along the conventional cell's axes to first order (left) and of its volume (right). The first-order curves end before the strain from warming passes 1.7% in the mean or 3% in one direction. The quasi-harmonic curve ends where its least free energy leaves the volumes in the fit, or at 1,000 K.

### The quasi-harmonic approximation over volume

At each of these volumes the cell's shape and the atoms were relaxed in the static potential, and the phonons were calculated again. Energies are in meV per atom, the static one being measured from the static minimum.

| Change (%) | Volume (Å³/atom) | Static energy | Static pressure (GPa) | Lowest mode (THz) | Mean (THz) | Phonons' free energy at 0 K | 300 K | 600 K | 900 K | In the fit |
| --- | --- | --- | --- | --- | --- | --- | --- | --- | --- | --- |
| −3.5 | 26.239 | 1.27 | 0.453 | 0.14 | 6.989 | 43.36 | −13.69 | −144.35 | −313.59 | yes |
| −2.0 | 26.647 | 0.39 | 0.240 | 0.14 | 6.956 | 43.15 | −14.83 | −146.59 | −316.94 | yes |
| −1.0 | 26.919 | 0.10 | 0.114 | 0.14 | 6.935 | 43.02 | −15.59 | −148.09 | −319.18 | yes |
| 0.0 | 27.190 | 0.00 | 0.000 | 0.13 | 6.915 | 42.89 | −16.34 | −149.57 | −321.39 | yes |
| 1.0 | 27.462 | 0.09 | −0.103 | 0.13 | 6.896 | 42.78 | −17.09 | −151.03 | −323.59 | yes |
| 2.0 | 27.734 | 0.35 | −0.197 | 0.13 | 6.878 | 42.67 | −17.83 | −152.51 | −325.79 | yes |
| 3.5 | 28.142 | 1.01 | −0.319 | 0.12 | 6.852 | 42.51 | −18.94 | −154.70 | −329.08 | yes |
| 5.0 | 28.550 | 1.95 | −0.421 | 0.11 | 6.829 | 42.37 | −20.04 | −156.88 | −332.34 | yes |
| 7.0 | 29.094 | 3.58 | −0.532 | 0.09 | 6.803 | 42.20 | −21.38 | −159.54 | −336.33 | yes |
| 9.5 | 29.774 | 6.06 | −0.631 | 0.06 | 6.773 | 42.02 | −23.18 | −163.12 | −341.67 | yes |

The static energy is fitted by a third-order Birch–Murnaghan curve, which gives the calculated pressures within 0.01 GPa, and the phonons' free energy by a parabola, which misses it at 300 K by at most 0.046 meV per atom. Their sum F is least at the equilibrium volume. There B = V·∂²F/∂V², α = (∂s/∂V)/B with s the entropy, and Cp = Cv + T·V·B·α².

| T (K) | Volume (Å³/atom) | B (GPa) | α volume (10⁻⁶/K) | The same to first order | Cp (J/(K mol of atoms)) |
| --- | --- | --- | --- | --- | --- |
| 0 | 27.3672 | 10.6 | 0.0 | 0.0 | 0.000 |
| 50 | 27.4494 | 10.2 | 110.3 | 102.4 | 8.850 |
| 75 | 27.5307 | 9.9 | 126.6 | 114.9 | 11.903 |
| 100 | 27.6217 | 9.6 | 136.5 | 120.5 | 14.167 |
| 125 | 27.7189 | 9.3 | 144.3 | 123.7 | 15.985 |
| 150 | 27.8214 | 9.0 | 151.4 | 125.7 | 17.512 |
| 200 | 28.0432 | 8.3 | 165.4 | 128.1 | 19.922 |
| 250 | 28.2863 | 7.6 | 180.5 | 129.5 | 21.702 |
| 300 | 28.5549 | 6.9 | 198.3 | 130.3 | 23.077 |
| 350 | 28.8545 | 6.2 | 220.4 | 130.9 | 24.225 |
| 400 | 29.1947 | 5.4 | 249.6 | 131.2 | 25.291 |
| 450 | 29.5906 | 4.6 | 290.9 | none | 26.423 |

By 500 K the least free energy has left the volumes in the fit, and no value is given.

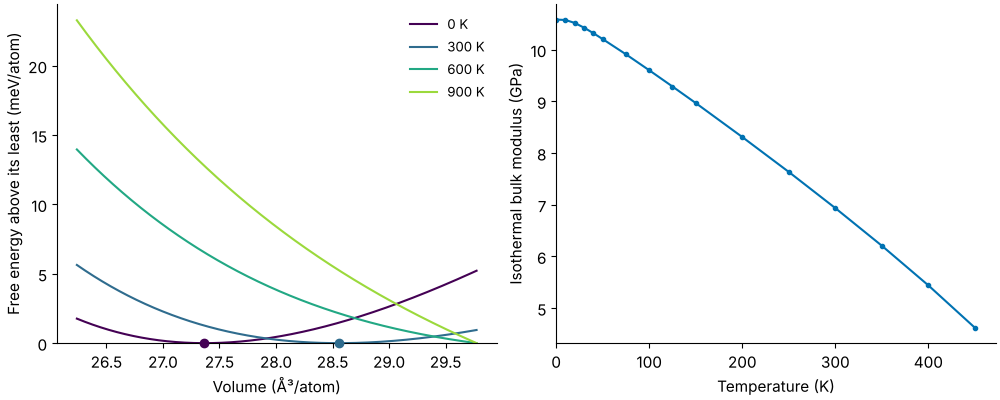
The fitted quasi-harmonic free energy of S1 against volume, each curve measured from its own lowest value, with a dot on each minimum that lies inside the range (left). The bulk modulus is the curvature at the minimum (right).

### Error bars

The first-order calculation was repeated with a supercell of 660 atoms, a mesh of 10×8×4 and strains of ±1.0%. Its lowest mode is 0.13 THz. At 300 K the two runs give the following.

| Run | α along a (10⁻⁶/K) | along b | along c | α volume | γ = αBV/Cv | Static B (GPa) | Cp (J/(K mol of atoms)) | Entropy (J/(K mol of atoms)) |
| --- | --- | --- | --- | --- | --- | --- | --- | --- |
| Main | 16.04 | 50.78 | 60.00 | 130.32 | 1.07 | 10.87 | 22.55 | 34.10 |
| Repeated | 16.45 | 50.03 | 60.90 | 131.10 | 1.08 | 10.91 | 22.57 | 34.11 |

The fit over volume was repeated without an outer volume.

| Fit | B (GPa) | α volume (10⁻⁶/K) |
| --- | --- | --- |
| All volumes | 6.93 | 198.31 |
| Without the smallest | 6.95 | 197.91 |
| Without the largest | 7.10 | 192.26 |

The potential was tested against r²SCAN+rVV10 in a cell of 22 atoms of S1, at rest and with every atom moved at random by about 0.06 Å along each axis, one way and then the opposite way. The part of the forces that changes sign is harmonic, and the part that keeps its sign is anharmonic.

| Part | DFT's rms force (eV/Å) | The potential's over DFT's, by least squares | Rms miss |
| --- | --- | --- | --- |
| Harmonic | 1.0068 | 1.02 | 2% |
| Anharmonic | 0.2363 | 1.00 | 1% |

Scaling each set of constants to match DFT gives a further row. The expansion goes as the cubic constants over the square of the harmonic ones, γ as their plain ratio, B as the harmonic ones, and the entropy as −1.5R times their logarithm.

| Value | Source | Arithmetic | Change |
| --- | --- | --- | --- |
| Volume expansion, first order (10⁻⁶/K) | supercell, mesh and strain | 131.10 − 130.32 | 0.78 |
| Volume expansion, first order (10⁻⁶/K) | the two theories | 198.31 − 130.32 | 67.99 |
| Volume expansion, first order (10⁻⁶/K) | the potential against DFT | 130.32 × (1.02²/1.00 − 1) | 5.26 |
| Volume expansion, quasi-harmonic over volume (10⁻⁶/K) | the two theories | 130.32 − 198.31 | −67.99 |
| Volume expansion, quasi-harmonic over volume (10⁻⁶/K) | the fit's range | 192.26 − 198.31 | −6.05 |
| Volume expansion, quasi-harmonic over volume (10⁻⁶/K) | the potential against DFT | 198.31 × (1.02²/1.00 − 1) | 8.01 |
| Grüneisen parameter, αBV/Cv | supercell, mesh and strain | 1.08 − 1.07 | 0.01 |
| Grüneisen parameter, αBV/Cv | the two theories | 67.99 × 0.0082, which is BV/Cv in 10⁶ K | 0.56 |
| Grüneisen parameter, αBV/Cv | the potential against DFT | 1.07 × (1.02/1.00 − 1) | 0.02 |
| Cp (J/(K mol of atoms)) | supercell, mesh and strain | 22.57 − 22.55 | 0.02 |
| Cp (J/(K mol of atoms)) | the expansion's bar | 2 × 68.20/130.32 × 0.91, which is Cp − Cv | 0.95 |
| Vibrational entropy (J/(K mol of atoms)) | supercell, mesh and strain | 34.11 − 34.10 | 0.01 |
| Vibrational entropy (J/(K mol of atoms)) | the potential against DFT | 1.5R × ln 1.02 | 0.25 |
| Static bulk modulus (GPa) | supercell, mesh and strain | 10.91 − 10.87 | 0.04 |
| Static bulk modulus (GPa) | the potential against DFT | 10.87 × (1/1.02 − 1) | −0.21 |
| Bulk modulus, quasi-harmonic over volume (GPa) | the fit's range | 7.10 − 6.93 | 0.17 |
| Bulk modulus, quasi-harmonic over volume (GPa) | the potential against DFT | 6.93 × (1/1.02 − 1) | −0.14 |

A value's bar is the root of the sum of the squares of its changes, and at least one in the last place that is printed.

## The polymorph's values

| At 300 K | Value | Error bar | The bar covers |
| --- | --- | --- | --- |
| Volume expansion, first order (10⁻⁶/K) | 130.3 | ±68.2 | supercell, mesh and strain; the two theories; the potential against DFT |
| Volume expansion, quasi-harmonic over volume (10⁻⁶/K) | 198.3 | ±68.7 | the two theories; the fit's range; the potential against DFT |
| Grüneisen parameter, αBV/Cv | 1.07 | ±0.56 | supercell, mesh and strain; the two theories; the potential against DFT |
| Cp (J/(K mol of atoms)) | 22.55 | ±0.95 | supercell, mesh and strain; the expansion's bar |
| Vibrational entropy (J/(K mol of atoms)) | 34.10 | ±0.25 | supercell, mesh and strain; the potential against DFT |
| Static bulk modulus (GPa) | 10.9 | ±0.2 | supercell, mesh and strain; the potential against DFT |
| Bulk modulus, quasi-harmonic over volume (GPa) | 6.9 | ±0.2 | the fit's range; the potential against DFT |
| Cp (J/(g K)) | 0.458 | ±0.019 | supercell, mesh and strain; the expansion's bar |
| Debye temperature of the hot limit, from the mean square frequency (K) | 553 | not calculated | nothing |

The linear expansion of S1 at 300 K, to first order and in 10⁻⁶/K, is:

| Run | Along a | Along b | Along c | Least principal value | Middle | Greatest |
| --- | --- | --- | --- | --- | --- | --- |
| Main | 16.0 | 50.8 | 60.0 | 15.9 | 44.4 | 70.1 |
| Repeated with other settings | 16.4 | 50.0 | 60.9 | 16.3 | 43.5 | 71.3 |

As a test, six supercells were drawn from the harmonic phonons' own distribution of displacements, with zero-point motion. This is the rms force that the harmonic constants miss in them, as a share of the whole, at the first of 100, 300 and 600 K where it passes 40%. The test's supercell is smaller than the phonons', and has harmonic constants of its own. A large share need not shift an element's mean frequency much.

| T (K) | All atoms of S1 | Si | Cl | Se |
| --- | --- | --- | --- | --- |
| 300 | 29% | 22% | 44% | 20% |
| 600 | 42% | 31% | 61% | 28% |

No bar covers anharmonicity beyond the quasi-harmonic level or the functional's error. The test against DFT enters only as overall ratios of the forces in a fixed cell, and strains nothing, so the potential's error can be far over these bars, most of all in the bulk modulus. In S1 42% of the rms force at 600 K isn't harmonic, so its values at that temperature and above are rough. For Cl in S1 44% of the rms force isn't harmonic at 300 K, so that element's motion is rough from there. No separate long-range electric term is added to the phonons, so the splitting of longitudinal from transverse optical modes is missing at Γ and rough near it. Values above room temperature assume that the phase survives.
